# The statistical mechanics of Li2Cr2AsBr5

The nominal charges in Li2Cr2AsBr5 are Li +1, Cr +3, As -3 and Br -1. This works out the orderings within each of its polymorphs, which polymorph is lowest at each temperature, and whether it would split into other compounds. These energies come from a learned interatomic potential, not from DFT, and are for static structures at zero pressure. Heights are in meV per atom above the lowest state that the search found. A structure is given by its space group, its conventional cell in Å and degrees, and one atom of each site, with its Wyckoff position and fractional coordinates. Wave vectors and meshes refer to the primitive cell that was calculated, which isn't always the one printed. An atom's neighbours are those within 1.2 times the distance of its nearest, with each distance scaled by the two atoms' covalent radii, and any within the sum of those radii.

## Exchanges

The energy in eV to exchange two atoms and relax, from the cheapest to the dearest exchange tried:
In S1, in a cell of 60 atoms: Li with Cr, 0.37 to 0.43; As with Br, 0.96 to 3.83.
In S2, in a cell of 60 atoms: Li with Cr, 0.28 to 0.72; As with Br, 1.35 to 2.39.
In S4, in a cell of 60 atoms: Li with Cr, 0.27 to 0.94; As with Br, 1.14 to 2.35.

## Framework F1

Framework F1 was taken from state S1. In its cell of 60 atoms, Li and Cr share sites, which gives 2704156 arrangements. With the shared sites taken as alike it has space group Pm, and 3 symmetry operations map the cell on itself. 1673 distinct ones were relaxed. A lattice cluster expansion proposed most of them, by importance sampling, but every energy is the potential's own. In 224 the atoms left the framework as they relaxed.

At 300 K, kT = 0.02585 eV. For F1, the 10 largest terms g exp(−ΔE/kT), with ΔE in eV for the cell of 60 atoms above its lowest ordering, and g the number of arrangements that an ordering stands for:
1 × exp(−0.0000/0.02585) = 1
3 × exp(−0.3612/0.02585) = 2.566e-06
3 × exp(−0.3655/0.02585) = 2.171e-06
3 × exp(−0.3665/0.02585) = 2.092e-06
3 × exp(−0.3691/0.02585) = 1.889e-06
3 × exp(−0.3701/0.02585) = 1.82e-06
3 × exp(−0.3704/0.02585) = 1.795e-06
3 × exp(−0.3728/0.02585) = 1.639e-06
3 × exp(−0.3736/0.02585) = 1.587e-06
3 × exp(−0.3742/0.02585) = 1.551e-06
The other 1663 orderings add 2.577e-05.
Z = 1, so F = −kT ln Z = 0.0000 eV for the cell, or 0.00 meV/atom. The mean ΔE is 0.0000 eV, so S = ln Z + ⟨ΔE⟩/kT = 0.000 + 0.001 = 0.001 k for the cell, against ln 2704156 = 14.810 k for a random arrangement.

At 900 K, kT = 0.07756 eV. For F1, the 10 largest terms g exp(−ΔE/kT), with ΔE in eV for the cell of 60 atoms above its lowest ordering, and g the number of arrangements that an ordering stands for:
1 × exp(−0.0000/0.07756) = 1
3 × exp(−0.3612/0.07756) = 0.02848
3 × exp(−0.3655/0.07756) = 0.02693
3 × exp(−0.3665/0.07756) = 0.0266
3 × exp(−0.3691/0.07756) = 0.02571
3 × exp(−0.3701/0.07756) = 0.0254
3 × exp(−0.3704/0.07756) = 0.02528
3 × exp(−0.3728/0.07756) = 0.02453
3 × exp(−0.3736/0.07756) = 0.02426
3 × exp(−0.3742/0.07756) = 0.02408
The other 1663 orderings add 0.7012.
Z = 1.932, so F = −kT ln Z = -0.0511 eV for the cell, or -0.85 meV/atom. The mean ΔE is 0.1966 eV, so S = ln Z + ⟨ΔE⟩/kT = 0.659 + 2.535 = 3.194 k for the cell, against ln 2704156 = 14.810 k for a random arrangement.

For F1 against temperature: the mean energy and the free energy of the arrangements (meV/atom above the lowest state, without vibrations), their entropy and heat capacity (k per atom), the lowest ordering's share, and the Warren–Cowley parameters of nearest shared sites (Li-Cr), which are negative where unlike neighbours are commoner than by chance. Where the atoms' sizes differ much, that shell can miss the longer bonds, and since the parameters are normalised by the overall composition they can then pass their usual bounds. An ordering's symmetry copies count as arrangements here. A random arrangement's entropy is 0.247 k per atom.
100 K: E 0.0, F 0.0, S 0.000, C 0.000, lowest 100%, α 0.27
200 K: E 0.0, F 0.0, S 0.000, C 0.000, lowest 100%, α 0.27
300 K: E 0.0, F 0.0, S 0.000, C 0.000, lowest 100%, α 0.27
450 K: E 0.0, F 0.0, S 0.001, C 0.010, lowest 99%, α 0.27
600 K: E +0.4, F -0.1, S 0.010, C 0.060, lowest 93%, α 0.26
750 K: E +1.6, F -0.3, S 0.030, C 0.119, lowest 75%, α 0.24
900 K: E +3.3, F -0.9, S 0.053, C 0.125, lowest 52%, α 0.21; 1.6% rests on samples worth 47 independent ones
1050 K: E +4.8, F -1.7, S 0.071, C 0.106, lowest 33%, α 0.19; 4.8% rests on samples worth 54 independent ones
1200 K: E +6.0, F -2.7, S 0.084, C 0.092, lowest 21%, α 0.17; 10% rests on samples worth 60 independent ones
1500 K: E +8.3, F -5.1, S 0.104, C 0.083, lowest 9.3%, α 0.15; 24% rests on samples worth 73 independent ones
1800 K: E +10.4, F -8.0, S 0.118, C 0.081, lowest 4.6%, α 0.13; 39% rests on samples worth 90 independent ones

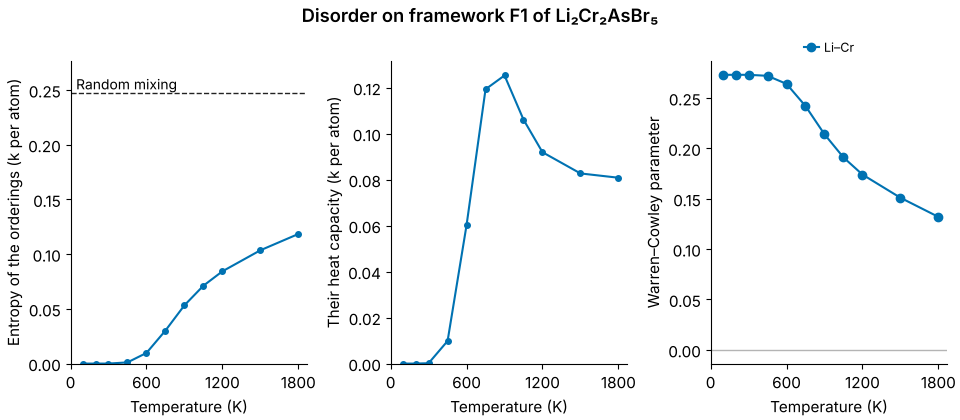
The orderings of framework F1 in equilibrium, without vibrations. Their entropy is 0.000 k per atom at 300 K and 0.053 at 900 K, against 0.247 for random mixing. A negative Warren–Cowley parameter means that unlike neighbours are commoner than by chance.

The lowest ordering of F1:
P1; a 3.637, b 7.436, c 17.523, α 85.9, β 89.9, γ 90.0
Li 0.020 0.369 0.710
Li 0.522 0.130 0.536
Li 0.021 0.856 0.692
Li 0.521 0.643 0.548
Cr 0.520 0.079 0.863
Cr 0.518 0.769 0.141
Cr 0.023 0.419 0.378
Cr 0.017 0.224 0.111
As 0.517 0.433 0.173
As 0.018 0.560 0.076
Br 0.518 0.056 0.036
Br 0.521 0.113 0.700
Br 0.520 0.611 0.700
Br 0.020 0.318 0.866
Br 0.022 0.888 0.539
Br 0.020 0.842 0.867
Br 0.022 0.386 0.539
Br 0.018 0.940 0.213
Br 0.523 0.655 0.373
Br 0.523 0.184 0.371
Li has 6 Br at 2.56–3.07 Å; Cr has 5 or 6 As/Br at 2.52–3.03 Å; As–As contacts of 2.62 Å.
Volume 23.64 Å³/atom. Energy 0.0 meV/atom.

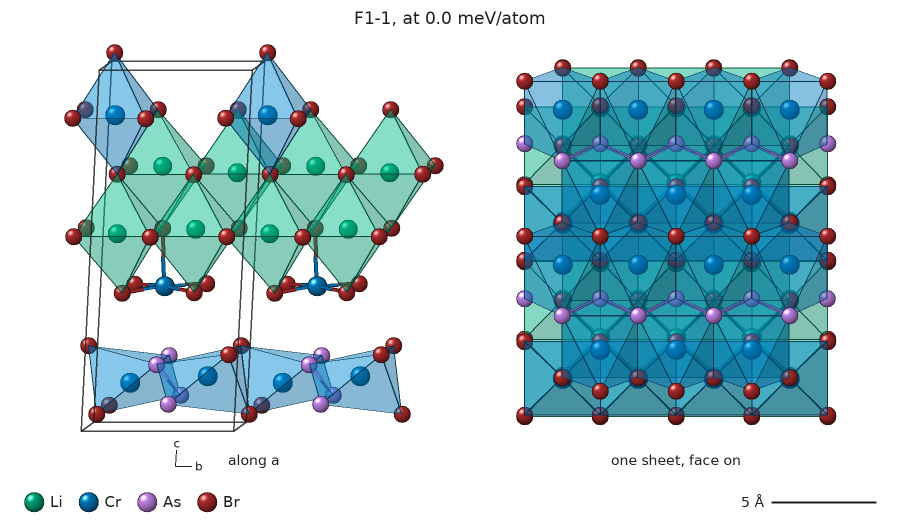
F1-1, at 0.0 meV/atom, seen along a (left) and as one sheet, face on (right), with its conventional cell outlined. Polyhedra are drawn round Li and Cr where four to nine neighbours enclose it.

The special quasirandom structure of F1, relaxed:
P1; a 8.548, b 10.748, c 17.529, α 80.9, β 87.2, γ 70.3
Li 0.115 0.858 0.125
Li 0.791 0.558 0.475
Li 0.832 0.969 0.919
Li 0.811 0.343 0.290
Li 0.112 0.228 0.492
Li 0.832 0.256 0.843
Li 0.153 0.658 0.909
Li 0.460 0.190 0.291
Li 0.816 0.155 0.112
Li 0.144 0.296 0.149
Li 0.460 0.112 0.641
Li 0.472 0.318 0.912
Cr 0.781 0.867 0.296
Cr 0.130 0.720 0.502
Cr 0.451 0.701 0.294
Cr 0.584 0.624 0.860
Cr 0.782 0.769 0.640
Cr 0.126 0.524 0.298
Cr 0.463 0.399 0.467
Cr 0.457 0.485 0.134
Cr 0.133 0.428 0.665
Cr 0.795 0.066 0.468
Cr 0.451 0.905 0.463
Cr 0.245 0.964 0.860
As 0.766 0.745 0.796
As 0.591 0.871 0.894
As 0.041 0.371 0.807
As 0.910 0.550 0.889
As 0.446 0.069 0.798
As 0.258 0.192 0.891
Br 0.111 0.852 0.981
Br 0.135 0.759 0.301
Br 0.770 0.626 0.298
Br 0.794 0.910 0.154
Br 0.455 0.653 0.449
Br 0.445 0.721 0.149
Br 0.793 0.811 0.447
Br 0.303 0.755 0.797
Br 0.800 0.539 0.617
Br 0.101 0.677 0.651
Br 0.431 0.524 0.978
Br 0.478 0.424 0.317
Br 0.125 0.288 0.305
Br 0.137 0.556 0.151
Br 0.802 0.322 0.459
Br 0.773 0.400 0.146
Br 0.119 0.491 0.448
Br 0.576 0.434 0.793
Br 0.141 0.206 0.633
Br 0.441 0.377 0.610
Br 0.740 0.179 0.974
Br 0.796 0.096 0.318
Br 0.435 0.954 0.315
Br 0.461 0.245 0.147
Br 0.118 0.981 0.472
Br 0.121 0.082 0.136
Br 0.463 0.154 0.463
Br 0.962 0.042 0.796
Br 0.473 0.859 0.609
Br 0.787 0.012 0.614
Li has 4 to 6 As/Br at 2.42–3.07 Å (uncounted ones from 2.99); Cr has 5 or 6 As/Br at 2.46–2.87 Å; As–As contacts of 2.44–2.51 Å.
Volume 24.95 Å³/atom. Energy +91.9 meV/atom.

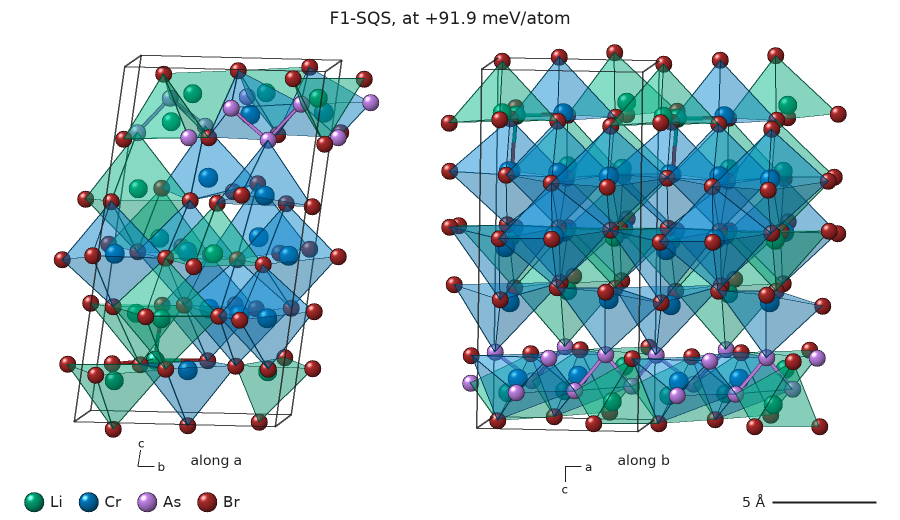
F1-SQS, at +91.9 meV/atom, seen along a (left) and along b (right), with its conventional cell outlined. Polyhedra are drawn round Li and Cr where four to nine neighbours enclose it.

## Framework F2

Framework F2 was taken from state S2. In its cell of 60 atoms, Li and Cr share sites, which gives 2704156 arrangements. With the shared sites taken as alike it has space group C2/m, and 12 symmetry operations map the cell on itself. 816 distinct ones were relaxed. A lattice cluster expansion proposed most of them, by importance sampling, but every energy is the potential's own. In 188 the atoms left the framework as they relaxed.

At 300 K, kT = 0.02585 eV. For F2, the 10 largest terms g exp(−ΔE/kT), with ΔE in eV for the cell of 60 atoms above its lowest ordering, and g the number of arrangements that an ordering stands for:
1 × exp(−0.0000/0.02585) = 1
12 × exp(−0.2844/0.02585) = 0.0002002
12 × exp(−0.2971/0.02585) = 0.0001224
6 × exp(−0.3004/0.02585) = 5.399e-05
12 × exp(−0.3290/0.02585) = 3.561e-05
6 × exp(−0.3157/0.02585) = 2.98e-05
3 × exp(−0.3305/0.02585) = 8.42e-06
12 × exp(−0.4221/0.02585) = 9.732e-07
6 × exp(−0.4187/0.02585) = 5.554e-07
6 × exp(−0.4249/0.02585) = 4.373e-07
The other 806 orderings add 5.268e-07.
Z = 1, so F = −kT ln Z = 0.0000 eV for the cell, or 0.00 meV/atom. The mean ΔE is 0.0001 eV, so S = ln Z + ⟨ΔE⟩/kT = 0.000 + 0.005 = 0.006 k for the cell, against ln 2704156 = 14.810 k for a random arrangement.

At 900 K, kT = 0.07756 eV. For F2, the 10 largest terms g exp(−ΔE/kT), with ΔE in eV for the cell of 60 atoms above its lowest ordering, and g the number of arrangements that an ordering stands for:
1 × exp(−0.0000/0.07756) = 1
12 × exp(−0.2844/0.07756) = 0.3066
12 × exp(−0.2971/0.07756) = 0.2602
12 × exp(−0.3290/0.07756) = 0.1724
6 × exp(−0.3004/0.07756) = 0.1248
6 × exp(−0.3157/0.07756) = 0.1024
12 × exp(−0.4221/0.07756) = 0.05194
3 × exp(−0.3305/0.07756) = 0.04232
6 × exp(−0.4187/0.07756) = 0.02714
12 × exp(−0.4736/0.07756) = 0.02672
The other 806 orderings add 0.2208.
Z = 2.335, so F = −kT ln Z = -0.0658 eV for the cell, or -1.10 meV/atom. The mean ΔE is 0.2032 eV, so S = ln Z + ⟨ΔE⟩/kT = 0.848 + 2.620 = 3.468 k for the cell, against ln 2704156 = 14.810 k for a random arrangement.

For F2 against temperature: the mean energy and the free energy of the arrangements (meV/atom above the lowest state, without vibrations), their entropy and heat capacity (k per atom), the lowest ordering's share, and the Warren–Cowley parameters of nearest shared sites (Li-Cr), which are negative where unlike neighbours are commoner than by chance. Where the atoms' sizes differ much, that shell can miss the longer bonds, and since the parameters are normalised by the overall composition they can then pass their usual bounds. An ordering's symmetry copies count as arrangements here. A random arrangement's entropy is 0.247 k per atom.
100 K: E +0.2, F +0.2, S 0.000, C 0.000, lowest 100%, α -0.10
200 K: E +0.2, F +0.2, S 0.000, C 0.000, lowest 100%, α -0.10
300 K: E +0.2, F +0.2, S 0.000, C 0.001, lowest 100%, α -0.10
450 K: E +0.3, F +0.2, S 0.003, C 0.021, lowest 98%, α -0.10
600 K: E +0.9, F +0.1, S 0.016, C 0.076, lowest 86%, α -0.10
750 K: E +2.2, F -0.3, S 0.038, C 0.110, lowest 64%, α -0.10
900 K: E +3.6, F -0.9, S 0.058, C 0.106, lowest 43%, α -0.10; 1.2% rests on samples worth 15 independent ones
1050 K: E +4.9, F -1.8, S 0.073, C 0.097, lowest 27%, α -0.10; 3.5% rests on samples worth 21 independent ones
1200 K: E +6.1, F -2.8, S 0.086, C 0.099, lowest 18%, α -0.10; 7.7% rests on samples worth 28 independent ones
1500 K: E +9.0, F -5.3, S 0.111, C 0.122, lowest 7.7%, α -0.10; 22% rests on samples worth 42 independent ones
1800 K: E +12.3, F -8.5, S 0.134, C 0.135, lowest 3.5%, α -0.10; 41% rests on samples worth 54 independent ones

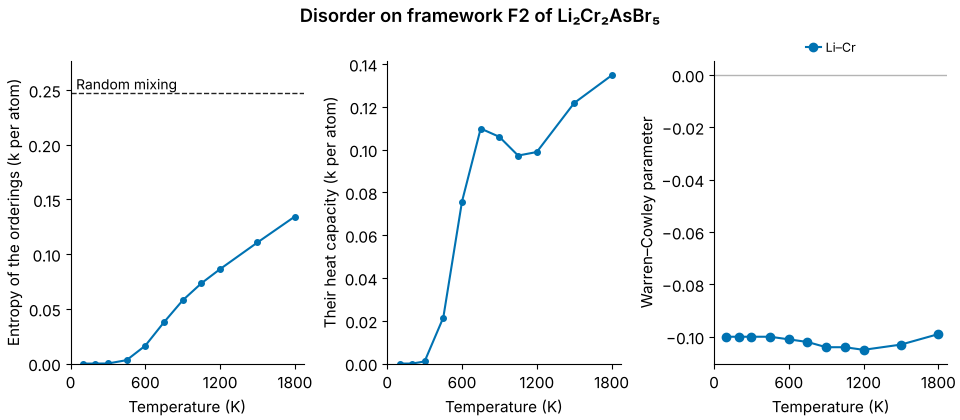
The orderings of framework F2 in equilibrium, without vibrations. Their entropy is 0.000 k per atom at 300 K and 0.058 at 900 K, against 0.247 for random mixing. A negative Warren–Cowley parameter means that unlike neighbours are commoner than by chance.

The lowest ordering of F2:
Cm; a 20.979, b 3.644, c 15.333, α 90.0, β 126.1, γ 90.0
Li 2a 0.407 0.000 0.317
Li 2a 0.406 0.000 0.568
Li 2a 0.407 0.000 0.817
Li 2a 0.908 0.500 0.066
Cr 2a 0.565 0.500 0.816
Cr 2a 0.249 0.500 0.817
Cr 2a 0.240 0.500 0.286
Cr 2a 0.074 0.000 0.347
As 2a 0.207 0.000 0.383
As 2a 0.107 0.500 0.250
Br 2a 0.250 0.000 0.178
Br 2a 0.394 0.500 0.436
Br 2a 0.064 0.500 0.455
Br 2a 0.396 0.500 0.681
Br 2a 0.571 0.000 0.935
Br 2a 0.566 0.000 0.700
Br 2a 0.420 0.500 0.197
Br 2a 0.747 0.500 0.934
Br 2a 0.417 0.500 0.952
Br 2a 0.243 0.000 0.698
Li has 5 or 6 Br at 2.61–2.79 Å; Cr has 5 or 6 As/Br at 2.50–2.85 Å; As–As contacts of 2.61 Å.
Volume 23.66 Å³/atom. Energy +0.2 meV/atom.

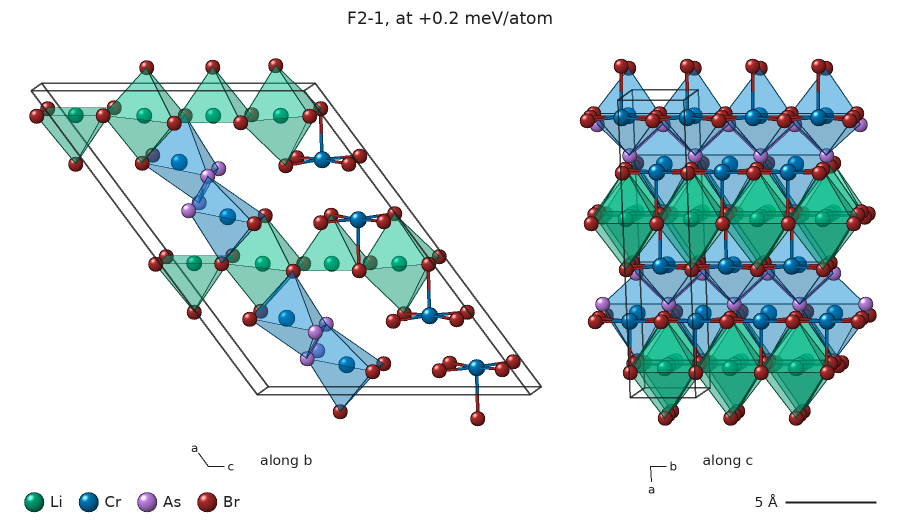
F2-1, at +0.2 meV/atom, seen along b (left) and along c (right), with its conventional cell outlined. Polyhedra are drawn round Li and Cr where four to nine neighbours enclose it.

The special quasirandom structure of F2, relaxed:
P1; a 11.331, b 11.715, c 13.496, α 77.9, β 65.4, γ 62.6
Li 0.614 0.411 0.571
Li 0.397 0.637 0.790
Li 0.457 0.874 0.401
Li 0.702 0.333 0.816
Li 0.848 0.182 0.345
Li 0.948 0.392 0.582
Li 0.939 0.441 0.233
Li 0.025 0.337 0.820
Li 0.056 0.983 0.799
Li 0.305 0.399 0.565
Li 0.076 0.629 0.779
Li 0.124 0.894 0.392
Cr 0.368 0.335 0.811
Cr 0.385 0.966 0.815
Cr 0.530 0.170 0.323
Cr 0.634 0.457 0.239
Cr 0.456 0.868 0.093
Cr 0.715 0.971 0.822
Cr 0.711 0.638 0.812
Cr 0.831 0.858 0.345
Cr 0.800 0.878 0.089
Cr 0.194 0.175 0.327
Cr 0.235 0.482 0.279
Cr 0.127 0.882 0.080
As 0.607 0.633 0.349
As 0.466 0.681 0.233
As 0.943 0.624 0.369
As 0.816 0.692 0.239
As 0.245 0.657 0.364
As 0.116 0.716 0.240
Br 0.515 0.351 0.180
Br 0.575 0.302 0.427
Br 0.197 0.003 0.472
Br 0.340 0.550 0.648
Br 0.426 0.439 0.917
Br 0.637 0.214 0.703
Br 0.821 0.028 0.186
Br 0.444 0.055 0.944
Br 0.446 0.733 0.947
Br 0.334 0.863 0.702
Br 0.891 0.297 0.164
Br 0.922 0.305 0.424
Br 0.561 0.983 0.458
Br 0.674 0.539 0.658
Br 0.756 0.445 0.933
Br 0.975 0.212 0.714
Br 0.188 0.991 0.187
Br 0.754 0.068 0.950
Br 0.727 0.758 0.005
Br 0.660 0.860 0.711
Br 0.204 0.343 0.175
Br 0.232 0.319 0.446
Br 0.871 0.981 0.453
Br 0.975 0.552 0.680
Br 0.103 0.446 0.918
Br 0.317 0.217 0.706
Br 0.466 0.046 0.225
Br 0.121 0.064 0.938
Br 0.086 0.764 0.972
Br 0.978 0.862 0.717
Li has 4 to 6 As/Br at 2.38–3.08 Å (uncounted ones from 3.13); Cr has 5 or 6 As/Br at 2.44–2.97 Å; As–As contacts of 2.45–2.54 Å.
Volume 24.10 Å³/atom. Energy +48.3 meV/atom.

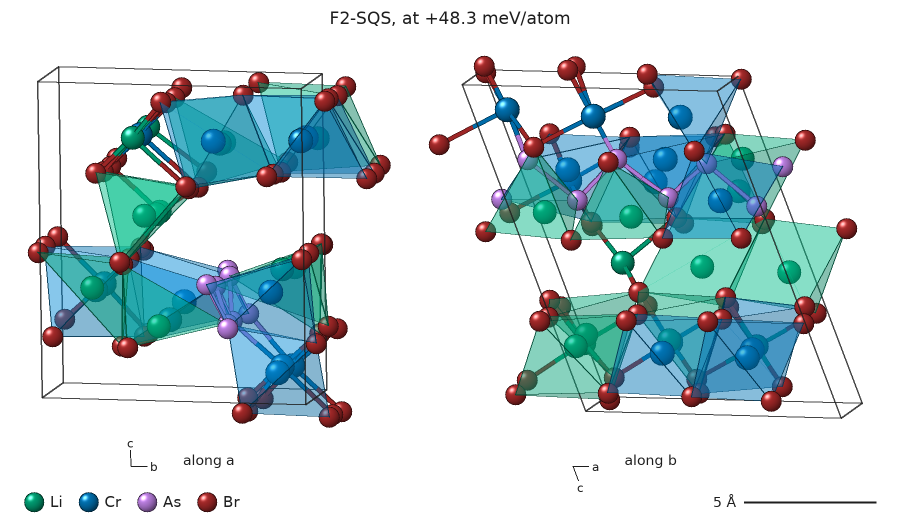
F2-SQS, at +48.3 meV/atom, seen along a (left) and along b (right), with its conventional cell outlined. Polyhedra are drawn round Li and Cr where four to nine neighbours enclose it.

## Framework F3

Framework F3 was taken from state S4. In its cell of 60 atoms, Li and Cr share sites, which gives 2704156 arrangements. With the shared sites taken as alike it has space group P21/m, and 6 symmetry operations map the cell on itself. 770 distinct ones were relaxed. A lattice cluster expansion proposed most of them, by importance sampling, but every energy is the potential's own. In 229 the atoms left the framework as they relaxed.

At 300 K, kT = 0.02585 eV. For F3, the 10 largest terms g exp(−ΔE/kT), with ΔE in eV for the cell of 60 atoms above its lowest ordering, and g the number of arrangements that an ordering stands for:
1 × exp(−0.0000/0.02585) = 1
6 × exp(−0.2669/0.02585) = 0.0001971
6 × exp(−0.2744/0.02585) = 0.0001472
6 × exp(−0.2773/0.02585) = 0.0001319
6 × exp(−0.2942/0.02585) = 6.841e-05
6 × exp(−0.3091/0.02585) = 3.856e-05
6 × exp(−0.3986/0.02585) = 1.206e-06
6 × exp(−0.4412/0.02585) = 2.321e-07
6 × exp(−0.4490/0.02585) = 1.72e-07
6 × exp(−0.4504/0.02585) = 1.631e-07
The other 760 orderings add 6.368e-08.
Z = 1.001, so F = −kT ln Z = 0.0000 eV for the cell, or 0.00 meV/atom. The mean ΔE is 0.0002 eV, so S = ln Z + ⟨ΔE⟩/kT = 0.001 + 0.006 = 0.007 k for the cell, against ln 2704156 = 14.810 k for a random arrangement.

At 900 K, kT = 0.07756 eV. For F3, the 10 largest terms g exp(−ΔE/kT), with ΔE in eV for the cell of 60 atoms above its lowest ordering, and g the number of arrangements that an ordering stands for:
1 × exp(−0.0000/0.07756) = 1
6 × exp(−0.2669/0.07756) = 0.1922
6 × exp(−0.2744/0.07756) = 0.1743
6 × exp(−0.2773/0.07756) = 0.1681
6 × exp(−0.2942/0.07756) = 0.135
6 × exp(−0.3091/0.07756) = 0.1116
6 × exp(−0.3986/0.07756) = 0.03515
6 × exp(−0.4412/0.07756) = 0.02029
6 × exp(−0.4490/0.07756) = 0.01836
6 × exp(−0.4504/0.07756) = 0.01804
The other 760 orderings add 0.1218.
Z = 1.995, so F = −kT ln Z = -0.0536 eV for the cell, or -0.89 meV/atom. The mean ΔE is 0.1668 eV, so S = ln Z + ⟨ΔE⟩/kT = 0.691 + 2.150 = 2.841 k for the cell, against ln 2704156 = 14.810 k for a random arrangement.

For F3 against temperature: the mean energy and the free energy of the arrangements (meV/atom above the lowest state, without vibrations), their entropy and heat capacity (k per atom), the lowest ordering's share, and the Warren–Cowley parameters of nearest shared sites (Li-Cr), which are negative where unlike neighbours are commoner than by chance. Where the atoms' sizes differ much, that shell can miss the longer bonds, and since the parameters are normalised by the overall composition they can then pass their usual bounds. An ordering's symmetry copies count as arrangements here. A random arrangement's entropy is 0.247 k per atom.
100 K: E +0.2, F +0.2, S 0.000, C 0.000, lowest 100%, α -0.07
200 K: E +0.2, F +0.2, S 0.000, C 0.000, lowest 100%, α -0.07
300 K: E +0.2, F +0.2, S 0.000, C 0.001, lowest 100%, α -0.07
450 K: E +0.3, F +0.2, S 0.003, C 0.018, lowest 98%, α -0.07
600 K: E +0.8, F +0.1, S 0.013, C 0.058, lowest 88%, α -0.07
750 K: E +1.8, F -0.2, S 0.030, C 0.089, lowest 70%, α -0.08
900 K: E +3.0, F -0.7, S 0.047, C 0.096, lowest 50%, α -0.08; 3.1% rests on samples worth 10 independent ones
1050 K: E +4.2, F -1.4, S 0.062, C 0.091, lowest 35%, α -0.09; 6.9% rests on samples worth 12 independent ones
1200 K: E +5.4, F -2.3, S 0.074, C 0.089, lowest 24%, α -0.09; 12% rests on samples worth 15 independent ones
1500 K: E +7.7, F -4.4, S 0.094, C 0.099, lowest 12%, α -0.10; 25% rests on samples worth 24 independent ones
1800 K: E +10.5, F -7.1, S 0.114, C 0.117, lowest 5.8%, α -0.10; 40% rests on samples worth 40 independent ones

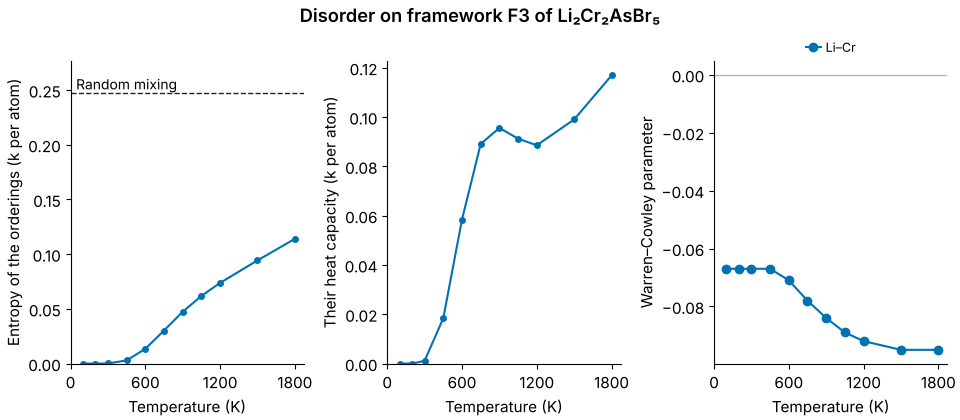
The orderings of framework F3 in equilibrium, without vibrations. Their entropy is 0.000 k per atom at 300 K and 0.047 at 900 K, against 0.247 for random mixing. A negative Warren–Cowley parameter means that unlike neighbours are commoner than by chance.

The lowest ordering of F3:
P21/m; a 7.588, b 3.642, c 17.136, α 90.0, β 92.1, γ 90.0
Li 2e 0.585 0.750 0.737
Li 2e 0.907 0.250 0.238
Cr 2e 0.357 0.250 0.911
Cr 2e 0.190 0.750 0.418
As 2e 0.058 0.750 0.550
Br 2e 0.405 0.250 0.089
Br 2e 0.576 0.750 0.588
Br 2e 0.664 0.750 0.254
Br 2e 0.124 0.750 0.917
Br 2e 0.151 0.750 0.261
Li has 5 or 6 Br at 2.55–2.99 Å; Cr has 5 or 6 As/Br at 2.50–2.82 Å; As–As contacts of 2.62 Å.
Volume 23.66 Å³/atom. Energy +0.2 meV/atom.

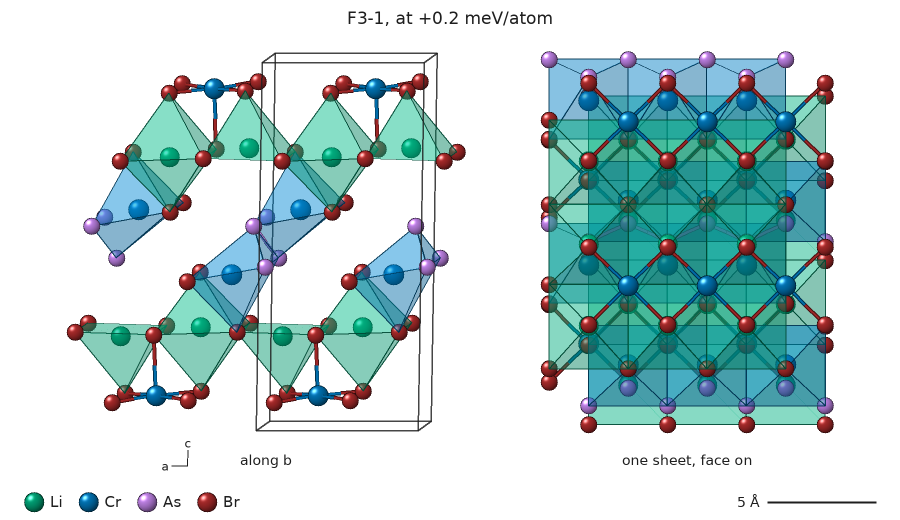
F3-1, at +0.2 meV/atom, seen along b (left) and as one sheet, face on (right), with its conventional cell outlined. Polyhedra are drawn round Li and Cr where four to nine neighbours enclose it.

The special quasirandom structure of F3, relaxed:
P1; a 8.770, b 10.965, c 16.069, α 87.8, β 87.3, γ 68.1
Li 0.427 0.102 0.255
Li 0.316 0.036 0.512
Li 0.135 0.945 0.226
Li 0.518 0.902 0.740
Li 0.162 0.428 0.249
Li 0.130 0.203 0.093
Li 0.508 0.392 0.764
Li 0.203 0.483 0.945
Li 0.811 0.249 0.218
Li 0.417 0.347 0.415
Li 0.821 0.512 0.089
Li 0.109 0.647 0.417
Cr 0.483 0.869 0.086
Cr 0.860 0.062 0.736
Cr 0.519 0.138 0.920
Cr 0.799 0.008 0.434
Cr 0.870 0.317 0.590
Cr 0.201 0.218 0.748
Cr 0.804 0.778 0.255
Cr 0.199 0.725 0.729
Cr 0.536 0.645 0.593
Cr 0.860 0.807 0.907
Cr 0.477 0.612 0.248
Cr 0.868 0.565 0.747
As 0.101 0.940 0.485
As 0.865 0.078 0.572
As 0.787 0.257 0.459
As 0.545 0.394 0.553
As 0.444 0.600 0.463
As 0.205 0.717 0.560
Br 0.543 0.897 0.905
Br 0.488 0.104 0.409
Br 0.516 0.153 0.732
Br 0.177 0.953 0.073
Br 0.476 0.103 0.096
Br 0.536 0.877 0.589
Br 0.192 0.960 0.741
Br 0.835 0.046 0.905
Br 0.449 0.851 0.273
Br 0.821 0.008 0.261
Br 0.207 0.218 0.904
Br 0.124 0.426 0.404
Br 0.192 0.493 0.732
Br 0.829 0.288 0.071
Br 0.138 0.445 0.094
Br 0.186 0.240 0.593
Br 0.876 0.303 0.758
Br 0.508 0.370 0.917
Br 0.115 0.184 0.259
Br 0.505 0.372 0.261
Br 0.869 0.572 0.904
Br 0.806 0.774 0.412
Br 0.855 0.819 0.728
Br 0.502 0.635 0.078
Br 0.800 0.787 0.097
Br 0.855 0.557 0.591
Br 0.544 0.627 0.756
Br 0.170 0.723 0.895
Br 0.787 0.547 0.261
Br 0.165 0.691 0.258
Li has 4 or 5 As/Br at 2.38–2.95 Å (uncounted ones from 2.91); Cr has 5 or 6 As/Br at 2.42–2.99 Å (uncounted ones from 3.00); As–As contacts of 2.46–2.56 Å.
Volume 23.86 Å³/atom. Energy +61.8 meV/atom.

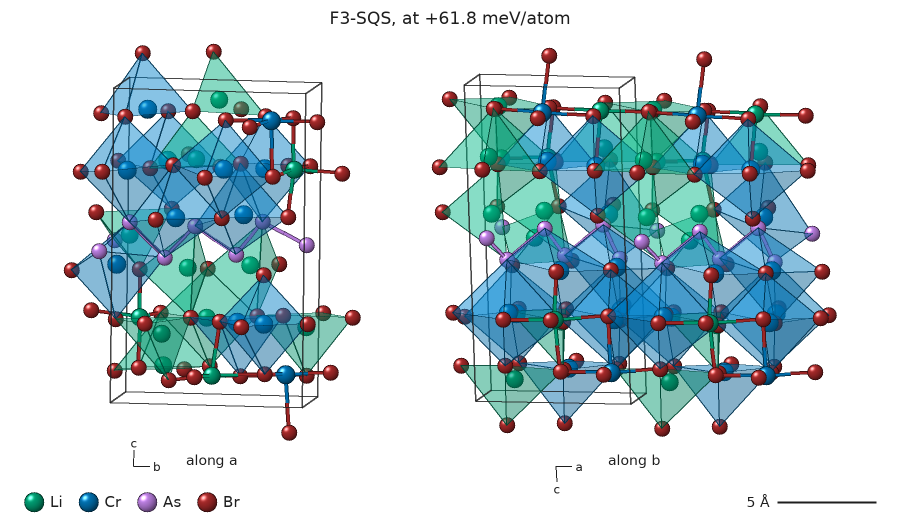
F3-SQS, at +61.8 meV/atom, seen along a (left) and along b (right), with its conventional cell outlined. Polyhedra are drawn round Li and Cr where four to nine neighbours enclose it.

## Competing phases

76 phases of these elements were relaxed in the same potential. They are known or predicted structures, some with an element swapped. The lowest mixture of them with the composition Li2Cr2AsBr5, by shares of the atoms, with formation energies in eV per atom:
0.4500 of CrBr2 (Cmc21), -0.9808
0.4000 of LiBr (Fm-3m), -1.7931
0.1500 of CrAs2 (Pnnm), -0.1849
The mixture's formation energy is -1.1863 and that of the lowest state of Li2Cr2AsBr5 is -1.0959 eV per atom, so the crystal lies 90.4 meV/atom above the mixture at 0 K, without zero-point energy. At 0 K in this potential, Li2Cr2AsBr5 is unstable against decomposition into CrBr2, LiBr and CrAs2. A competing phase that the list lacks would raise that height.

Other phases, with the space group that each started in, its formation energy in eV per atom and its height in meV per atom above that mixture's plane, which isn't unique, as the mixture has fewer phases than elements:
CrAs (Pnma) -0.261, 0
CrBr2 (C2/m) -0.980, 0
LiBr (P63mc) -1.790, +3
CrAs (P63/mmc) -0.258, +3
Li2CrBr4 (Cmmm) -1.441, +4
LiBr (P63/mmc) -1.781, +12
Li5CrBr8 (Cmmm) -1.562, +16
CrBr2 (P42/mnm) -0.951, +30
As (R-3m) 0.000, +33
As (Cmce) 0.004, +37
Li2CrBr4 (I4/mmm) -1.407, +38
CrAs4 (C2/c) -0.075, +49
CrBr3 (R-3) -0.991, +52
CrBr2 (Fd-3m) -0.929, +52
CrBr3 (P3112) -0.990, +52
LiCrBr4 (P2/m) -1.235, +57
CrBr3 (P3212) -0.973, +69
Cr4As3 (C2/m) -0.179, +114
Cr4As3 (Cm) -0.179, +114
Cr4As3 (Cmcm) -0.155, +138
As (Pm-3m) 0.123, +156
Cr3As2 (C2/m) -0.148, +158
Cr3As2 (P4/m) -0.133, +173
LiAs7 (I41/acd) -0.130, +194
Cr5As3 (Pnma) -0.109, +209
Cr12As7 (P-6) -0.105, +216
Cr2As (P4/nmm) -0.100, +237
Cr2As (Imm2) -0.086, +251
Cr2As (P-62m) -0.074, +263
Li3As11 (Cm) -0.230, +301
LiAs5 (Pna21) -0.113, +307
Cr3As (I-4) -0.037, +338
Li3As7 (Pbca) -0.330, +401
Li3As7 (P212121) -0.325, +406
Cr (Im-3m) 0.000, +489
LiCrAs (P4/nmm) -0.455, +505
Cr (Pm-3n) 0.131, +620
LiAs (P21/c) -0.560, +636
LiAs (P212121) -0.545, +652
LiBr3 (R-3m) -0.827, +683
LiAs (P4/mmm) -0.499, +697
Li5As4 (C2/m) -0.592, +734
Li2As (P321) -0.743, +841
Li2As (P-62c) -0.741, +843
Li5As3 (P-1) -0.634, +853
Cr (Cmcm) 0.366, +855
Li2As (P-62m) -0.726, +858
Li3As (P63/mmc) -0.827, +951
LiBr7 (P-1) -0.407, +962
Li27As10 (C2/m) -0.763, +968
Li3As (Fm-3m) -0.804, +974
Li5As2 (Ibam) -0.706, +989
Li3As (P63/mcm) -0.779, +998
Br2 (Cmce) 0.000, +1227
Br2 (Fddd) 0.056, +1282
Br2 (Immm) 0.234, +1461
Br2 (Pm-3m) 0.758, +1984
Li (P63/mmc) 0.000, +2359
Li (R-3m) 0.000, +2360
Li (Fm-3m) 0.001, +2360
Li (Im-3m) 0.002, +2361

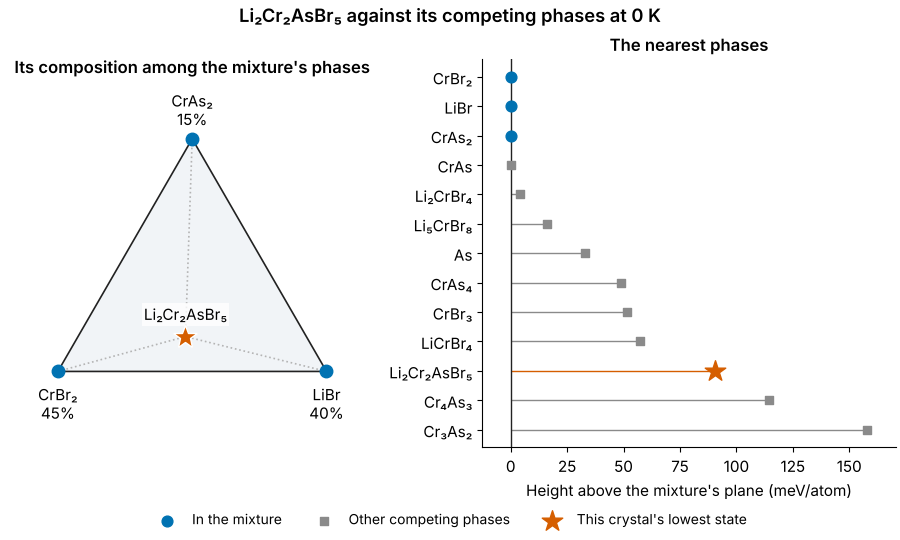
At 0 K the lowest state of Li2Cr2AsBr5 lies 90.4 meV/atom above the lowest mixture of the competing phases that were tried, which by shares of the atoms is 45% CrBr2, 40% LiBr and 15% CrAs2. On the right, the lowest form of each nearby phase is set against a plane through the mixture's energies. With fewer phases than elements that plane isn't unique, so the other phases' heights depend on its choice.

## The polymorphs against temperature

A polymorph is one ordered structure, or one framework with all its orderings, and states of nearly the same structure count as one. Its free energy is its static energy, with the free energy of its own orderings if it has any, plus harmonic vibrations, which for a framework are interpolated between those of up to three orderings. The symmetry copies of a framework's lowest ordering don't count as entropy in it. Polymorphs don't mix: at each temperature the crystal takes the one of lowest free energy. The harmonic estimate flatters floppy frameworks, above all when hot, and knows nothing of melting. Orderings are worked out for only a few frameworks at most, so any other polymorph has no entropy of mixing, and its free energy is an upper bound.

The polymorphs in order of free energy at 300 K, with the space group (at a tolerance of its own, so it can differ from the other tables') and the volume in Å³/atom of the lowest state, and the energy in meV per atom above the products: static, and then the free energy at 100, 300, 600 and 900 K:
S9, P21/m, 23.92: +90.8; +89.5, +87.0, +83.7, +80.9
S7, P21/m, 23.93: +90.8; +89.5, +87.1, +83.9, +81.3
S15, C2/m, 24.00: +91.3; +89.7, +87.3, +84.0, +81.2
F1, P1, 23.64: +90.4; +89.5, +87.7, +85.4, +82.4 (orderings of one framework)
F2, C2/m, 23.66: +90.6; +89.4, +87.8, +85.4, +82.1 (orderings of one framework)
S12, Cm, 23.80: +91.1; +90.0, +88.3, +86.0, +84.3
S22, Cm, 23.89: +92.1; +90.8, +88.4, +85.1, +82.4
S13, Pm, 23.75: +91.2; +90.2, +88.6, +86.5, +84.9
S21, Cm, 23.87: +92.1; +90.7, +88.7, +85.8, +83.5
F3, P21/m, 23.66: +90.7; +89.9, +88.7, +87.0, +84.9 (orderings of one framework)
S11, P-1, 23.16: +91.0; +90.4, +89.0, +87.4, +86.3
S26, P1, 23.57: +92.7; +91.5, +89.2, +86.1, +83.6
S8, P1, 23.17: +90.8; +90.4, +89.2, +87.9, +87.2
S24, P1, 23.59: +92.5; +91.4, +89.2, +86.3, +84.0
S69, P1, 24.12: +95.4; +93.9, +91.2, +87.5, +84.3
S289, P21/m, 23.87: +101.2; +100.0, +97.8, +94.8, +92.4 (vibrations borrowed from the most alike state)
S634, P1, 23.28: +108.3; +110.3, +111.6, +114.8, +118.7

Would Li2Cr2AsBr5 split into other compounds? At each temperature in K, its lowest polymorph, that polymorph's free energy in meV per atom above the products', so that it splits where this is positive, and the reaction:
0 (static): S1, +90.4; 2 Li2Cr2AsBr5 → 3 CrBr2 + 4 LiBr + CrAs2
100: F2, +89.4; 2 Li2Cr2AsBr5 → CrAs2 + 3 CrBr2 + 4 LiBr
200: S9, +88.3; 2 Li2Cr2AsBr5 → CrAs2 + 3 CrBr2 + 4 LiBr
300: S9, +87.0; 2 Li2Cr2AsBr5 → CrAs2 + 3 CrBr2 + 4 LiBr
450: S9, +85.1; 2 Li2Cr2AsBr5 → CrAs2 + 3 CrBr2 + 4 LiBr
600: S9, +83.7; 2 Li2Cr2AsBr5 → 3 CrBr2 + 4 LiBr + As + CrAs
750: S9, +82.3; 2 Li2Cr2AsBr5 → 3 CrBr2 + 4 LiBr + As + CrAs
900: S9, +80.9; 2 Li2Cr2AsBr5 → 3 CrBr2 + 4 LiBr + As + CrAs
The gases considered don't include As4 vapour, so the hot rows may put the products too high, and the crystal too stable.

In this potential, at 100, 200, 300 and 450 K Li2Cr2AsBr5 is unstable, and would split into CrAs2, CrBr2 and LiBr; at 600, 750 and 900 K it is unstable, and would split into As, CrAs, CrBr2 and LiBr. The products are the lowest mixture of the competing phases at each temperature, as ordered harmonic solids or ideal gases at 1 bar. There are no liquids, so a temperature at which a gas appears is rough. They form no solid solutions, which flatters a hot crystal. Nothing here says how fast it would split. Among the products at 0 K, CrBr2 and CrAs2 came from a known structure with an element swapped.

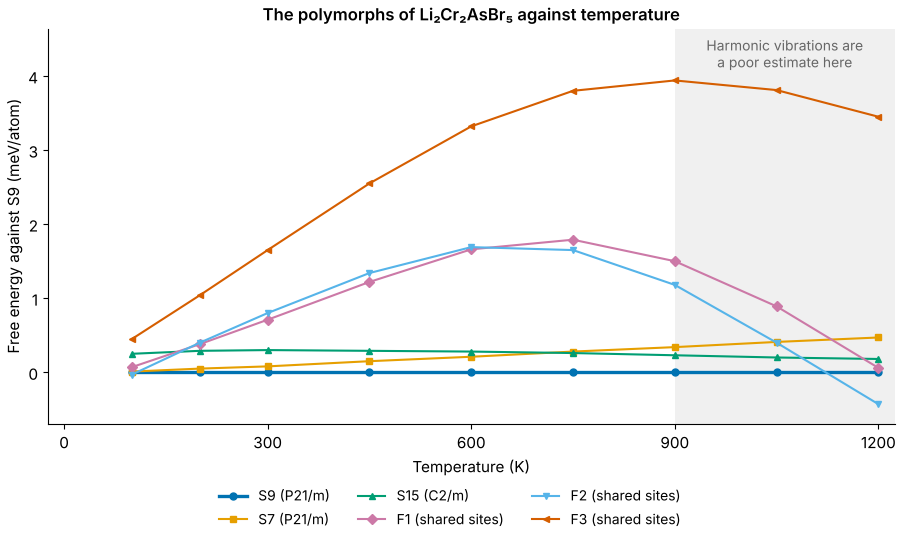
The free energies of the 6 polymorphs that come nearest to the lowest at some temperature up to 900 K, each with harmonic vibrations and any orderings of its own. The lowest is F2 at 100 K and S9 from 200 to 900 K. The next is S7 at 300 K, 0.1 meV/atom higher, and S15 at 900 K, 0.2 meV/atom higher.

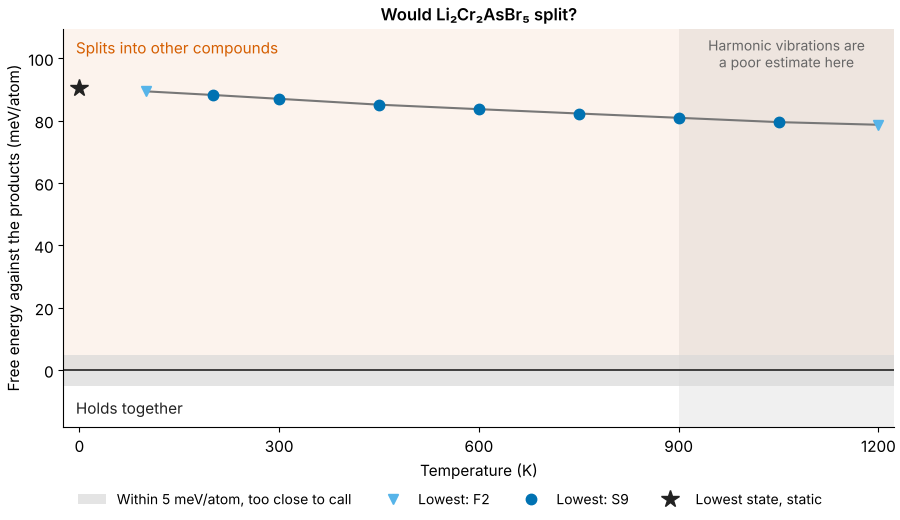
The free energy of the lowest polymorph against the lowest products at each temperature, in the learned potential with harmonic vibrations on both sides. It lies at +87.0 meV/atom at 300 K and +80.9 at 900 K. The products are CrAs2, CrBr2 and LiBr at 300 K, and As, CrAs, CrBr2 and LiBr at 900 K. By 1200 K they are CrAs, CrBr2, LiBr and As2 gas, with As4 vapour not considered. They form no solid solutions, and nothing is allowed to melt.
